# Compression and biaxial strain: Cs5NaSb2O8, polymorph F1

The nominal charges in Cs5NaSb2O8 are Cs +1, Na +1, Sb +5 and O -2.

## Compression and biaxial strain of Cs5NaSb2O8, polymorph F1

The elastic constants hold for small strains. These calculations go further, to see how the crystal stiffens under pressure, which of its bonds give way, and what it would cost to hold it to a substrate. They also follow its gap.

The values are for this polymorph's structure F1-1.

### The set-up

The settings and the unstrained structure are those of the elastic constants: VASP with plane waves up to 600 eV and r²SCAN+rVV10, in a cell of 32 atoms with a 2×2×2 k-mesh. There is no spin polarisation or spin–orbit coupling. Normal stresses first have the finite basis's offset taken off, which the strained cells put at 0.101 GPa, with tension positive, times the unstrained volume over the cell's own. The unstrained cell keeps a stress of -0.004 -0.002 -0.006 -0.022 -0.009 -0.006 GPa, with tension positive and in the order xx, yy, zz, yz, xz, xy. All pressures, stresses and energies here are counted from the unstrained cell's. A gap is the least over the k-mesh and the two k-points at which an earlier k-mesh had its band edges, so an edge that moved elsewhere, or to another k-point that was equivalent before the strain, would be missed. The k-points are in the calculated cell's reciprocal vectors. A relaxation starts from a guess in the open learned potential PET-OMat, as far as that stays near the start, and DFT takes it to forces under 10 meV/Å, or 20 after eight points. One that doesn't get there may end by repeating its best geometry. For each point the listings have VASP's last cycle, its energy in eV and its stress, and then the largest force. The stress is in kbar, in the order xx, yy, zz, xy, yz, zx, and is positive in compression, so a tenth of the mean of the first three is a pressure in GPa. The unstrained cell's last point was:

```
DAV:  14    -0.519288911213E+03   -0.41437E-08   -0.39891E-08  1575   0.368E-03
   1 F= -.51928891E+03 E0= -.51928891E+03  d E =-.565291E-21
  in kB      -0.97326    -0.99515    -0.95279     0.06231     0.21564     0.08914
```

The levels, in eV, are:

```
on the mesh  k = 0.0000 0.0000 0.0000  highest filled 1.4503  lowest empty 4.9916
at an edge   k = 0.0000 0.0000 0.0000  highest filled 1.4503  lowest empty 4.9916
```

The gap is 4.9916 − 1.4503 = 3.5413 eV.

### Under pressure

At each pressure the cell and the atoms relax to the least enthalpy, E + PV. The cell keeps its atoms and whatever symmetry it has, so a transition that needs a larger or less symmetric one would not show. Space groups are those found within 0.01 Å.

At a target of 0.75 GPa the points were:

```
point 1
DAV:  11    -0.519260801354E+03    0.13173E-05   -0.42720E-07  2130   0.119E-02
   1 F= -.51926080E+03 E0= -.51926080E+03  d E =-.584168E-13
  in kB       5.64769     5.64850     5.77611     0.07394     0.20602     0.10746
  largest force 7.3 meV/Å
point 2
DAV:  10    -0.519254488768E+03    0.13070E-06   -0.53174E-07  1995   0.139E-02
   1 F= -.51925449E+03 E0= -.51925449E+03  d E =-.102760E-30
  in kB       6.41860     6.38817     6.46851     0.06065     0.22820     0.10555
  largest force 3.9 meV/Å
```

The last point's cell, positions and forces are:

```
  volume of cell :      699.78
      direct lattice vectors                 reciprocal lattice vectors
     8.670542767  0.009213621  0.007305645     0.115332056  0.000334120  0.000738996
    -0.025324165  8.674941012  0.030062223    -0.000123948  0.115268191  0.001733178
    -0.059203558 -0.139942866  9.302922886    -0.000090170 -0.000372749  0.107486917

 POSITION                                       TOTAL-FORCE (eV/Angst)
 -----------------------------------------------------------------------------------
      2.80058      5.80761      3.10231        -0.000775     -0.001639      0.000577
      5.70428      5.72004      1.46332         0.003237     -0.002108     -0.000628
      2.75183      2.75158      1.64354         0.002091     -0.002291     -0.000546
      5.76178      2.85400      3.15946         0.000017     -0.001351      0.000309
      2.82424      5.69022      6.18083        -0.000017      0.001351     -0.000309
      5.83418      5.79264      7.69675        -0.002091      0.002291      0.000546
      2.88174      2.82417      7.87697        -0.003237      0.002108      0.000628
      5.78544      2.73660      6.23798         0.000775      0.001639     -0.000577
      6.27278      8.45263      0.12036        -0.000587     -0.001212      0.002528
      2.31974      8.37934      4.73655         0.000352     -0.001328     -0.001837
      6.26628      0.16487      4.60375        -0.000352      0.001328      0.001837
      2.31324      0.09159      9.21993         0.000587      0.001212     -0.002528
      8.42524      6.30742      0.10439        -0.000990      0.000431     -0.002354
      0.17797      6.22798      4.67531         0.000713      0.000588      0.000174
      8.40804      2.31623      4.66498        -0.000713     -0.000588     -0.000174
      0.16078      2.23679      9.23590         0.000990     -0.000431      0.002354
      4.34358      4.26963      7.00350        -0.000183     -0.000537      0.000043
      4.24244      4.27458      2.33679         0.000183      0.000537     -0.000043
      6.54582      2.02760      4.66330         0.000813     -0.000313     -0.000752
      2.02169      1.95096      9.31046         0.000302     -0.001274     -0.000329
      6.56432      6.59325      0.02983        -0.000302      0.001274      0.000329
      2.04019      6.51661      4.67699        -0.000813      0.000313      0.000752
      4.31194      8.56988      7.01092        -0.000395      0.000988      0.000337
      5.99931      5.98953      4.61151        -0.000710     -0.000447      0.000056
      2.54232      5.92062      9.30437        -0.000067     -0.000693      0.001229
      6.04370      2.62359      0.03592         0.000067      0.000693     -0.001229
      2.58670      2.55468      4.72878         0.000710      0.000447     -0.000056
     -0.01693      4.27892      2.34080         0.000319     -0.000070      0.000152
      8.56063      8.56011      7.00965        -0.000113      0.000539      0.000265
      4.27408     -0.02567      2.32937         0.000395     -0.000988     -0.000337
      0.02539     -0.01590      2.33064         0.000113     -0.000539     -0.000265
      8.60295      4.26529      6.99949        -0.000319      0.000070     -0.000152
 -----------------------------------------------------------------------------------
    total drift:                                0.000000      0.000000     -0.000000
```

The levels, in eV, are:

```
on the mesh  k = 0.0000 0.0000 0.0000  highest filled 1.5843  lowest empty 5.1764
at an edge   k = 0.0000 0.0000 0.0000  highest filled 1.5843  lowest empty 5.1764
```

The gap is 5.1764 − 1.5843 = 3.5921 eV.

At a target of 2.00 GPa the points were:

```
point 1
DAV:  12    -0.518968492495E+03    0.49243E-06   -0.56856E-07  2055   0.151E-02
   1 F= -.51896849E+03 E0= -.51896849E+03  d E =-.178751E-27
  in kB      18.94933    18.87184    17.33911     0.09058     0.45025     0.36161
  largest force 131.2 meV/Å
point 2
DAV:  15    -0.519018365758E+03    0.12283E-05   -0.14854E-06  2070   0.165E-02
   1 F= -.51901837E+03 E0= -.51901837E+03  d E =-.129296E-23
  in kB      18.39452    18.22046    17.90213     0.28565     0.81011     0.42187
  largest force 128.6 meV/Å
point 3
DAV:  13    -0.519044676600E+03   -0.78546E-06   -0.80134E-07  1950   0.150E-02
   1 F= -.51904468E+03 E0= -.51904468E+03  d E =-.188213E-25
  in kB      17.30249    16.89856    16.46202    -0.10831     1.30109     0.85212
  largest force 344.1 meV/Å
point 4
DAV:  12    -0.519061323095E+03    0.13320E-05   -0.91067E-07  2205   0.166E-02
   1 F= -.51906132E+03 E0= -.51906132E+03  d E =-.435708E-32
  in kB      17.48831    16.50446    16.45184    -0.40074     0.67321     0.19166
  largest force 212.8 meV/Å
point 5
DAV:  12    -0.519062393882E+03    0.55080E-06   -0.52904E-06  2955   0.186E-02
   1 F= -.51906239E+03 E0= -.51906239E+03  d E =-.629408E-13
  in kB      18.45039    19.01327    18.08138    -0.51438     0.20274     0.13801
  largest force 138.8 meV/Å
point 6
DAV:  11    -0.519059958250E+03    0.11501E-05   -0.30206E-06  2250   0.193E-02
   1 F= -.51905996E+03 E0= -.51905996E+03  d E =-.489826E-15
  in kB      19.63638    19.93971    19.60802    -0.08658     0.33778     0.15929
  largest force 64.4 meV/Å
point 7
DAV:  10    -0.519063690184E+03    0.97309E-06   -0.64031E-06  3240   0.181E-02
   1 F= -.51906369E+03 E0= -.51906369E+03  d E =-.112077E-16
  in kB      18.85469    18.99490    17.83968    -0.43796     0.37908     0.38344
  largest force 101.8 meV/Å
point 8
DAV:  10    -0.519067725864E+03    0.13338E-06   -0.18202E-06  2415   0.169E-02
   1 F= -.51906773E+03 E0= -.51906773E+03  d E =-.290736E-15
  in kB      18.97542    19.32564    19.63790     0.20510    -0.21795    -0.13106
  largest force 123.1 meV/Å
point 9
DAV:  10    -0.519067217075E+03   -0.48863E-06   -0.69848E-06  2985   0.147E-02
   1 F= -.51906722E+03 E0= -.51906722E+03  d E =-.180451E-16
  in kB      19.05507    19.05268    18.85355    -0.07104     0.29946     0.20713
  largest force 21.6 meV/Å
point 10
DAV:   7    -0.519069502775E+03    0.11570E-05   -0.65168E-06  3195   0.261E-02
   1 F= -.51906950E+03 E0= -.51906950E+03  d E =-.339878E-16
  in kB      18.94975    19.09586    19.00688     0.04716     0.09752     0.02053
  largest force 28.9 meV/Å
point 11
DAV:   8    -0.519070204962E+03    0.12151E-05   -0.30927E-06  2805   0.176E-02
   1 F= -.51907020E+03 E0= -.51907020E+03  d E =-.575472E-16
  in kB      18.97254    19.10478    19.13166     0.10548     0.14147     0.05143
  largest force 18.0 meV/Å
```

The last point's cell, positions and forces are:

```
  volume of cell :      678.09
      direct lattice vectors                 reciprocal lattice vectors
     8.572859361  0.004321412 -0.022469103     0.116649964  0.000397310  0.001132971
    -0.029605188  8.569547649  0.042966957    -0.000054711  0.116684228  0.001566934
    -0.089221691 -0.123985918  9.229690442     0.000284232 -0.000542233  0.108341459

 POSITION                                       TOTAL-FORCE (eV/Angst)
 -----------------------------------------------------------------------------------
      2.80126      5.69256      3.12272        -0.001363      0.001059     -0.001821
      5.62532      5.63850      1.43481        -0.004538     -0.002597      0.017187
      2.69045      2.69625      1.64663         0.000810      0.000268     -0.002618
      5.74301      2.76839      3.05284        -0.005366      0.000736     -0.004209
      2.71103      5.68149      6.19735         0.005366     -0.000736      0.004209
      5.76358      5.75364      7.60356        -0.000810     -0.000268      0.002618
      2.82871      2.81139      7.81538         0.004538      0.002597     -0.017187
      5.65277      2.75732      6.12747         0.001363     -0.001059      0.001821
      6.20439      8.37652      0.12024         0.000571      0.006282     -0.003482
      2.26910      8.31409      4.66117        -0.000278      0.005083      0.000221
      6.18494      0.13579      4.58902         0.000278     -0.005083     -0.000221
      2.24964      0.07336      9.12995        -0.000571     -0.006282      0.003482
      8.35632      6.23621      0.11473        -0.006829      0.001488     -0.001891
      0.12899      6.16983      4.59049         0.000726     -0.000497      0.002362
      8.32504      2.28005      4.65970        -0.000726      0.000497     -0.002362
      0.09771      2.21367      9.13546         0.006829     -0.001488      0.001891
      4.24878      4.26683      6.94347         0.001922      0.002450     -0.000589
      4.20526      4.18305      2.30672        -0.001922     -0.002450      0.000589
      6.46690      1.99475      4.61011         0.004905     -0.003157      0.002433
      1.95379      1.92721      9.22778        -0.003465      0.002097      0.013133
      6.50024      6.52267      0.02241         0.003465     -0.002097     -0.013133
      1.98713      6.45514      4.64008        -0.004905      0.003157     -0.002433
      4.22447      8.47110      6.95406        -0.002273     -0.000044      0.000870
      5.88847      5.89047      4.55052        -0.001094     -0.001877      0.001836
      2.59145      5.95804      0.04060         0.000804     -0.001725     -0.000162
      5.86258      2.49184      9.20959        -0.000804      0.001725      0.000162
      2.56557      2.55941      4.69967         0.001094      0.001877     -0.001836
     -0.03230      4.20085      2.32857        -0.000232      0.002436     -0.000849
      8.44486      8.43092      6.93499         0.001768      0.002665      0.000886
      4.22956     -0.02122      2.29613         0.002273      0.000044     -0.000870
      0.00917      0.01896      2.31520        -0.001768     -0.002665     -0.000886
      8.48634      4.24904      6.92162         0.000232     -0.002436      0.000849
 -----------------------------------------------------------------------------------
    total drift:                                0.000000     -0.000000     -0.000000
```

The levels, in eV, are:

```
on the mesh  k = 0.0000 0.0000 0.0000  highest filled 1.7923  lowest empty 5.4593
at an edge   k = 0.0000 0.0000 0.0000  highest filled 1.7923  lowest empty 5.4593
```

The gap is 5.4593 − 1.7923 = 3.6670 eV.

At a target of 4.00 GPa the points were:

```
point 1
DAV:  10    -0.518582487425E+03    0.13336E-05   -0.56143E-06  3060   0.211E-02
   1 F= -.51858249E+03 E0= -.51858249E+03  d E =-.260159E-30
  in kB      36.25352    35.94745    35.13352     0.89840     0.66324     0.24516
  largest force 120.4 meV/Å
point 2
DAV:  12    -0.518547327752E+03    0.65278E-06   -0.63338E-07  2100   0.144E-02
   1 F= -.51854733E+03 E0= -.51854733E+03  d E =-.538632E-13
  in kB      37.91571    38.26030    38.02520     0.01582     0.01175     0.56659
  largest force 129.3 meV/Å
point 3
DAV:  11    -0.518547598881E+03    0.13143E-05   -0.20338E-06  2490   0.140E-02
   1 F= -.51854760E+03 E0= -.51854760E+03  d E =-.449035E-17
  in kB      37.84753    37.80677    37.05228     0.39906    -0.13521     0.52828
  largest force 205.9 meV/Å
point 4
DAV:  10    -0.518534765909E+03    0.44410E-06   -0.93165E-06  3930   0.238E-02
   1 F= -.51853477E+03 E0= -.51853477E+03  d E =-.119181E-21
  in kB      38.73334    38.53465    37.31777     0.55133     0.11754     0.23470
  largest force 142.7 meV/Å
point 5
DAV:  10    -0.518541398273E+03    0.11258E-05   -0.81558E-06  3540   0.170E-02
   1 F= -.51854140E+03 E0= -.51854140E+03  d E =-.685154E-22
  in kB      39.62200    39.28360    39.04090     0.24853     0.20779    -0.16344
  largest force 60.1 meV/Å
point 6
DAV:  10    -0.518549502417E+03    0.13506E-06   -0.15257E-05  4020   0.305E-02
   1 F= -.51854950E+03 E0= -.51854950E+03  d E =-.630539E-22
  in kB      38.58693    38.68341    37.80085     0.43996     0.06096     0.25280
  largest force 91.1 meV/Å
point 7
DAV:   9    -0.518551515232E+03    0.12869E-05   -0.47175E-06  2775   0.193E-02
   1 F= -.51855152E+03 E0= -.51855152E+03  d E =-.571788E-21
  in kB      38.88775    38.82328    39.04108     0.01038     0.18418     0.17479
  largest force 36.7 meV/Å
point 8
DAV:  10    -0.518546683911E+03    0.69801E-06   -0.11800E-06  2190   0.110E-02
   1 F= -.51854668E+03 E0= -.51854668E+03  d E =-.683765E-21
  in kB      38.85640    38.78676    38.84680     0.14436     0.26442    -0.04252
  largest force 26.4 meV/Å
point 9
DAV:  10    -0.518542192482E+03    0.67734E-06   -0.31071E-06  2730   0.152E-02
   1 F= -.51854219E+03 E0= -.51854219E+03  d E =-.111999E-20
  in kB      38.79516    38.85870    38.22154     0.36672     0.31974    -0.13295
  largest force 86.8 meV/Å
point 10
DAV:  10    -0.518547146005E+03    0.90536E-06   -0.22794E-06  2505   0.159E-02
   1 F= -.51854715E+03 E0= -.51854715E+03  d E =-.231621E-19
  in kB      38.96941    39.01137    39.01217     0.07109     0.18614     0.08455
  largest force 11.7 meV/Å
point 11
DAV:  10    -0.518548793129E+03    0.58979E-06   -0.17800E-06  2505   0.111E-02
   1 F= -.51854879E+03 E0= -.51854879E+03  d E =-.449619E-18
  in kB      38.92702    38.85397    38.78794     0.09334     0.12505     0.18081
  largest force 28.0 meV/Å
point 12
DAV:   7    -0.518548037020E+03   -0.65729E-06   -0.33039E-06  2535   0.213E-02
   1 F= -.51854804E+03 E0= -.51854804E+03  d E =-.312931E-17
  in kB      38.90129    38.93850    38.96161     0.11217     0.21440     0.10800
  largest force 12.3 meV/Å
point 13
DAV:  10    -0.518535865854E+03    0.13085E-05   -0.13579E-06  2235   0.152E-02
   1 F= -.51853587E+03 E0= -.51853587E+03  d E =-.751261E-17
  in kB      38.36259    39.32107    39.61030     0.18820     0.54935    -0.17687
  largest force 121.5 meV/Å
point 14
DAV:   9    -0.518546878397E+03   -0.50240E-06   -0.14191E-05  3825   0.193E-02
   1 F= -.51854688E+03 E0= -.51854688E+03  d E =-.185614E-15
  in kB      38.87779    39.00636    39.09307     0.04879     0.23930     0.03088
  largest force 34.3 meV/Å
point 15
DAV:   7    -0.518548658057E+03    0.15190E-05   -0.15955E-06  2235   0.150E-02
   1 F= -.51854866E+03 E0= -.51854866E+03  d E =-.113626E-14
  in kB      38.87965    38.89690    39.06901     0.05205     0.32263    -0.00181
  largest force 29.6 meV/Å
point 16
DAV:   6    -0.518548004220E+03   -0.20194E-07   -0.13250E-05  3840   0.195E-02
   1 F= -.51854800E+03 E0= -.51854800E+03  d E =-.367362E-14
  in kB      38.95219    38.93887    38.99939     0.07419     0.24065     0.08322
  largest force 12.2 meV/Å
point 17
DAV:  10    -0.518543595717E+03    0.70889E-06   -0.11574E-06  2175   0.164E-02
   1 F= -.51854360E+03 E0= -.51854360E+03  d E =-.427472E-12
  in kB      38.98785    38.53493    37.94346     0.24523    -0.07868     0.44016
  largest force 158.4 meV/Å
point 18
DAV:   9    -0.518549633318E+03    0.19916E-06   -0.55621E-06  2955   0.160E-02
   1 F= -.51854963E+03 E0= -.51854963E+03  d E =-.822815E-13
  in kB      38.94434    38.83812    38.82824     0.07304     0.17274     0.10712
  largest force 22.2 meV/Å
point 19
DAV:   6    -0.518548903390E+03    0.10973E-05   -0.66269E-06  2940   0.228E-02
   1 F= -.51854890E+03 E0= -.51854890E+03  d E =-.899310E-13
  in kB      38.94063    38.85496    38.86676     0.07178     0.16651     0.12577
  largest force 14.1 meV/Å
point 20
DAV:  10    -0.518542613482E+03    0.56435E-06   -0.16596E-06  2340   0.116E-02
   1 F= -.51854261E+03 E0= -.51854261E+03  d E =-.391927E-13
  in kB      38.77955    39.09241    39.26092    -0.02442     0.50374    -0.01655
  largest force 68.4 meV/Å
point 21
DAV:   9    -0.518548957559E+03    0.33577E-06   -0.14731E-05  3660   0.231E-02
   1 F= -.51854896E+03 E0= -.51854896E+03  d E =-.120898E-12
  in kB      38.92448    38.93351    38.99378     0.06773     0.22971     0.06831
  largest force 6.5 meV/Å
```

The last point's cell, positions and forces are:

```
  volume of cell :      649.68
      direct lattice vectors                 reciprocal lattice vectors
     8.425580812  0.015325852  0.018910205     0.118684454  0.000242701  0.000572155
    -0.017601758  8.425575248  0.077174345    -0.000218389  0.118675507  0.001123949
    -0.043936372 -0.086745000  9.150694117    -0.000243423 -0.001001377  0.109270666

 POSITION                                       TOTAL-FORCE (eV/Angst)
 -----------------------------------------------------------------------------------
      2.74650      5.62748      3.10954         0.001522     -0.002232     -0.005881
      5.64008      5.65697      1.59605         0.000080      0.001076      0.001067
      2.73868      2.74256      1.57495         0.001395      0.000190      0.000113
      5.66217      2.72569      3.06269         0.000693     -0.000129      0.000537
      2.70187      5.62847      6.18409        -0.000693      0.000129     -0.000537
      5.62536      5.61160      7.67183        -0.001395     -0.000190     -0.000113
      2.72396      2.69718      7.65073        -0.000080     -0.001076     -0.001067
      5.61754      2.72668      6.13724        -0.001522      0.002232      0.005881
      6.12292      8.29363      0.09424         0.000527      0.000505      0.000728
      2.24579      8.24252      4.64328         0.000673      0.001528      0.000809
      6.11825      0.11163      4.60350        -0.000673     -0.001528     -0.000809
      2.24112      0.06053      9.15254        -0.000527     -0.000505     -0.000728
      8.26882      6.15583      0.08970         0.000930     -0.000805     -0.001011
      0.10801      6.09726      4.61321         0.001963      0.000817      0.000904
      8.25604      2.25690      4.63357        -0.001963     -0.000817     -0.000904
      0.09523      2.19833      9.15708        -0.000930      0.000805      0.001011
      4.16324      4.17065      6.91085         0.003457     -0.003569      0.000795
      4.20080      4.18351      2.33593        -0.003457      0.003569     -0.000795
      6.40460      1.96408      4.61162         0.001927     -0.000100     -0.005007
      1.94766      1.91184      9.17059        -0.001584     -0.000129      0.002112
      6.41638      6.44232      0.07619         0.001584      0.000129     -0.002112
      1.95944      6.39008      4.63516        -0.001927      0.000100      0.005007
      4.15951      8.36732      6.94953         0.000191     -0.000317     -0.000179
      5.77510      5.77697      4.63680        -0.001023      0.000310      0.001160
      2.60390      5.81354      0.07073        -0.000740      0.000519      0.000338
      5.76014      2.54062      9.17605         0.000740     -0.000519     -0.000338
      2.58894      2.57718      4.60998         0.001023     -0.000310     -0.001160
      8.40549      4.19541      2.34477         0.000047     -0.000247     -0.000851
     -0.04831      8.34866      6.94001        -0.000129     -0.000093      0.000287
      4.20453     -0.01316      2.29725        -0.000191      0.000317      0.000179
      8.41235      0.00550      2.30677         0.000129      0.000093     -0.000287
     -0.04145      4.15875      6.90201        -0.000047      0.000247      0.000851
 -----------------------------------------------------------------------------------
    total drift:                                0.000000      0.000000     -0.000000
```

The levels, in eV, are:

```
on the mesh  k = 0.0000 0.0000 0.0000  highest filled 2.1021  lowest empty 5.8703
at an edge   k = 0.0000 0.0000 0.0000  highest filled 2.1020  lowest empty 5.8703
```

The gap is 5.8703 − 2.1021 = 3.7682 eV.

Together, the points are:

| pressure (GPa) | volume (Å³/atom) | energy (meV/atom) | a, b, c (Å) | space group | gap (eV) | Cs–O (Å) | Na–O (Å) | Sb–O (Å) |
| --- | --- | --- | --- | --- | --- | --- | --- | --- |
| 0.000 | 22.339 | 0.00 | 8.7407, 8.7450, 9.3528 | P-1 | 3.541 | 3.1984 | 2.2522 | 1.8879 |
| 0.742 | 21.868 | 1.08 | 8.6706, 8.6750, 9.3042 | P-1 | 3.592 | 3.1736 | 2.2377 | 1.8856 |
| 2.010 | 21.190 | 6.83 | 8.5729, 8.5697, 9.2310 | P-1 | 3.667 | 3.1378 | 2.2178 | 1.8819 |
| 4.003 | 20.302 | 23.12 | 8.4256, 8.4259, 9.1512 | P-1 | 3.768 | 3.0879 | 2.1892 | 1.8766 |

By 4.00 GPa the crystal's lengths have changed by -3.14% on average, and its mean bond lengths by -3.46% for Cs–O, -2.80% for Na–O and -0.60% for Sb–O. The columns of bonds follow the same pairs of atoms at every pressure, those that at rest are within 1.2 times an atom's nearest distance and under 1 Å longer than the sum of the covalent radii, or else under 1.1 times that sum, counting only a cation's distances to anions.

The Birch–Murnaghan equation of third order is P = (3K/2)(x⁷ − x⁵)[1 + (3/4)(K′ − 4)(x² − 1)], with x = (V₀/V)^(1/3). With V₀ held at 22.339 Å³/atom, a fit to 4 points gives K = 33.6 ± 0.4 GPa and K′ = 4.59 ± 0.27, where the error bars are the standard errors of the fit. It returns the pressures 0.000 0.752 2.003 4.004 GPa, and misses none by more than 0.010. A single crystal under pressure has the same stress everywhere, so K should equal Reuss's bound from the elastic tensor, which is 33.2 GPa.

The parabola through the three points nearest to zero pressure gives the gap a slope of +71.9 ± 3.2 meV/GPa. Against the logarithm of the volume the slope, which is the gap's deformation potential, is -2.386 ± 0.005 eV. The error bar is the largest change as further points join the fit.

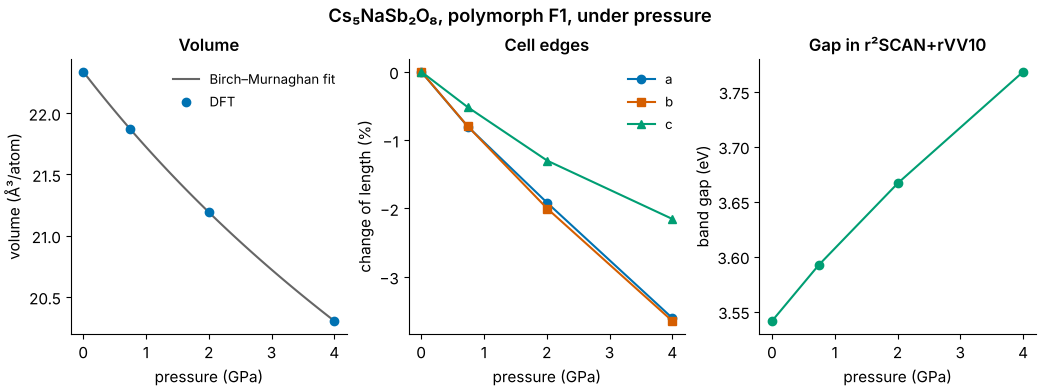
The volume of polymorph F1 against pressure (left), and the change in its cell's edges (middle) and its gap in DFT (right). That is the conventional P-1 cell of these runs, whose a, b and c at rest are 8.74, 8.74 and 9.35 Å. At 4.00 GPa the volume is 9.1% smaller than at rest.

### As a strained film

The (0 0 1) planes are the lattice's most widely spaced, with the normal (0.00, 0.00, 1.00), and are the one orientation tried for a film. That plane is stretched or squeezed equally in all directions, as a substrate would hold it, with a positive misfit for a stretch, while the atoms, the thickness and the tilt of the cell's third axis relax. The cell is bulk crystal, with no surface or interface.

At a misfit of -2.0% the points were:

```
point 1
DAV:  11    -0.518990002966E+03    0.49694E-06   -0.56169E-07  2220   0.137E-02
   1 F= -.51899000E+03 E0= -.51899000E+03  d E =-.399432E-15
  in kB      34.35119    34.36406    16.28944     0.10065     0.18510     0.05244
  largest force 1052.3 meV/Å
point 2
DAV:  12    -0.519196142617E+03   -0.89210E-06   -0.64283E-07  2190   0.155E-02
   1 F= -.51919614E+03 E0= -.51919614E+03  d E =-.738640E-22
  in kB      14.26717    14.30453     4.33834     0.04279     0.26857     0.10417
  largest force 174.2 meV/Å
point 3
DAV:  12    -0.519214203369E+03   -0.22906E-06   -0.71252E-07  2040   0.195E-02
   1 F= -.51921420E+03 E0= -.51921420E+03  d E =-.218849E-22
  in kB       8.12142     8.11338    -0.03116     0.04242     0.39332     0.13318
  largest force 12.6 meV/Å
point 4
DAV:   9    -0.519215136175E+03   -0.32951E-06   -0.84638E-06  3075   0.214E-02
   1 F= -.51921514E+03 E0= -.51921514E+03  d E =-.189477E-20
  in kB       7.36848     7.32627    -1.11504     0.10018     0.33659     0.20051
  largest force 15.6 meV/Å
point 5
DAV:  10    -0.519215446185E+03    0.13131E-06   -0.10729E-06  2175   0.112E-02
   1 F= -.51921545E+03 E0= -.51921545E+03  d E =-.181737E-19
  in kB       7.23094     7.02459    -1.64522     0.12168     0.39355     0.13879
  largest force 18.0 meV/Å
point 6
DAV:   9    -0.519215909740E+03    0.93407E-06   -0.70854E-06  2985   0.239E-02
   1 F= -.51921591E+03 E0= -.51921591E+03  d E =-.397281E-20
  in kB       7.53855     7.44613    -1.17758     0.10353     0.31154     0.10118
  largest force 7.8 meV/Å
point 7
DAV:  10    -0.519215901585E+03    0.47950E-06   -0.33074E-06  2610   0.118E-02
   1 F= -.51921590E+03 E0= -.51921590E+03  d E =-.244972E-20
  in kB       7.76135     7.58297    -0.92092     0.11371     0.27931     0.11404
  largest force 10.4 meV/Å
point 8
DAV:   9    -0.519216070378E+03   -0.46733E-06   -0.92245E-06  3675   0.167E-02
   1 F= -.51921607E+03 E0= -.51921607E+03  d E =-.344874E-20
  in kB       7.64060     7.50823    -1.02413     0.12839     0.28804     0.11435
  largest force 6.1 meV/Å
point 9
DAV:   8    -0.519216120628E+03   -0.10456E-05   -0.84068E-07  2040   0.160E-02
   1 F= -.51921612E+03 E0= -.51921612E+03  d E =-.349697E-20
  in kB       7.71348     7.55586    -0.88412     0.15080     0.26909     0.11675
  largest force 10.9 meV/Å
```

The last point's cell, positions and forces are:

```
  volume of cell :      702.38
      direct lattice vectors                 reciprocal lattice vectors
     8.565898267  0.009608508  0.013613195     0.116740605  0.000330508  0.000637196
    -0.024499617  8.569922203  0.043422679    -0.000133297  0.116679090  0.001520155
    -0.051867570 -0.124707503  9.567342808    -0.000165503 -0.000530034  0.104514423

 POSITION                                       TOTAL-FORCE (eV/Angst)
 -----------------------------------------------------------------------------------
      2.77504      5.72513      3.24896         0.001100     -0.000279     -0.001927
      5.65962      5.67183      1.51468        -0.001759     -0.000790      0.001976
      2.74817      2.74788      1.63024         0.000940     -0.000571      0.000916
      5.69742      2.81381      3.28367        -0.001956      0.000320     -0.003481
      2.79211      5.64101      6.34071         0.001956     -0.000320      0.003481
      5.74136      5.70694      7.99414        -0.000940      0.000571     -0.000916
      2.82991      2.78300      8.10970         0.001759      0.000790     -0.001976
      5.71449      2.72970      6.37541        -0.001100      0.000279      0.001927
      6.18646      8.37325      0.11545         0.002861      0.001037     -0.001237
      2.30712      8.30695      4.86494        -0.001789      0.001064     -0.000689
      6.18241      0.14788      4.75944         0.001789     -0.001064      0.000689
      2.30307      0.08158      9.50893        -0.002861     -0.001037      0.001237
      8.34748      6.22249      0.09805         0.001921     -0.001219     -0.000814
      0.15661      6.15019      4.81910        -0.002395     -0.002957     -0.000319
      8.33293      2.30463      4.80528         0.002395      0.002957      0.000319
      0.14205      2.23234      9.52633        -0.001921      0.001219      0.000814
      4.27425      4.21843      7.20825        -0.002581     -0.000034     -0.005470
      4.21528      4.23639      2.41613         0.002581      0.000034      0.005470
      6.47386      2.00749      4.80428        -0.005323     -0.009145      0.001990
      2.00068      1.93844      9.58041         0.008695     -0.004850      0.004422
      6.48885      6.51638      0.04397        -0.008695      0.004850     -0.004422
      2.01567      6.44734      4.82010         0.005323      0.009145     -0.001990
      4.27140     -0.08847      7.18281         0.001167     -0.000222     -0.001030
      5.90075      5.89385      4.79314         0.001381      0.000846     -0.001448
      2.55011      5.83066      9.59224        -0.000476      0.000007     -0.000802
      5.93943      2.62416      0.03214         0.000476     -0.000007      0.000802
      2.58878      2.56097      4.83124        -0.001381     -0.000846      0.001448
      8.53974      4.24958      2.42688         0.000896     -0.000879      0.000517
      8.47691      8.47333      7.22900        -0.000713     -0.000192     -0.000961
      4.21813      8.54329      2.44157        -0.001167      0.000222      0.001030
      0.01262     -0.01851      2.39538         0.000713      0.000192      0.000961
     -0.05021      4.20525      7.19750        -0.000896      0.000879     -0.000517
 -----------------------------------------------------------------------------------
    total drift:                               -0.000000     -0.000000     -0.000000
```

The levels, in eV, are:

```
on the mesh  k = 0.5000 0.5000 0.0000  highest filled 1.5449  lowest empty 6.1796
on the mesh  k = 0.0000 0.0000 0.0000  highest filled 1.5385  lowest empty 5.1573
at an edge   k = 0.0000 0.0000 0.0000  highest filled 1.5385  lowest empty 5.1573
```

The gap is 5.1573 − 1.5449 = 3.6124 eV.

At a misfit of +2.0% the points were:

```
point 1
DAV:  11    -0.519025002643E+03    0.91812E-06   -0.54494E-07  2130   0.134E-02
   1 F= -.51902500E+03 E0= -.51902500E+03  d E =-.388038E-17
  in kB     -29.01784   -29.00136   -15.13201     0.07148     0.28488     0.15537
  largest force 855.1 meV/Å
point 2
DAV:  11    -0.519208886240E+03    0.32768E-06   -0.12503E-06  2430   0.208E-02
   1 F= -.51920889E+03 E0= -.51920889E+03  d E =-.265611E-13
  in kB     -11.64586   -11.66853    -4.66059     0.09916     0.21500     0.10037
  largest force 47.8 meV/Å
point 3
DAV:  10    -0.519219269481E+03   -0.87732E-06   -0.18062E-06  2400   0.177E-02
   1 F= -.51921927E+03 E0= -.51921927E+03  d E =-.355905E-19
  in kB      -8.16627    -8.23048    -0.33987     0.05216     0.18797     0.11343
  largest force 11.7 meV/Å
point 4
DAV:   9    -0.519219717238E+03   -0.10675E-06   -0.11790E-05  3615   0.224E-02
   1 F= -.51921972E+03 E0= -.51921972E+03  d E =-.109911E-17
  in kB      -8.37575    -8.46330    -0.92407     0.00462     0.20318     0.07416
  largest force 6.5 meV/Å
point 5
DAV:  10    -0.519219958290E+03   -0.30854E-07   -0.23036E-06  2535   0.121E-02
   1 F= -.51921996E+03 E0= -.51921996E+03  d E =-.129646E-16
  in kB      -8.57841    -8.64984    -1.33269    -0.07178     0.20180     0.07517
  largest force 15.0 meV/Å
point 6
DAV:  11    -0.519220273002E+03   -0.43901E-06   -0.68307E-06  3255   0.158E-02
   1 F= -.51922027E+03 E0= -.51922027E+03  d E =-.105638E-15
  in kB      -8.61846    -8.65593    -1.31797    -0.13338     0.18842     0.07866
  largest force 11.8 meV/Å
point 7
DAV:  15    -0.519219313523E+03    0.15203E-05   -0.15888E-05  3930   0.260E-02
   1 F= -.51921931E+03 E0= -.51921931E+03  d E =-.354150E-14
  in kB      -8.49393    -8.53384    -1.29614    -0.44349     0.26035     0.13520
  largest force 41.6 meV/Å
point 8
DAV:  11    -0.519220480041E+03    0.17420E-06   -0.99501E-06  3465   0.208E-02
   1 F= -.51922048E+03 E0= -.51922048E+03  d E =-.174942E-14
  in kB      -8.30829    -8.34342    -0.74561    -0.16798     0.19453     0.07895
  largest force 11.0 meV/Å
point 9
DAV:   9    -0.519220404071E+03   -0.76901E-06   -0.11083E-05  3975   0.157E-02
   1 F= -.51922040E+03 E0= -.51922040E+03  d E =-.526311E-14
  in kB      -8.21492    -8.30686    -0.78709    -0.27907     0.21049     0.10744
  largest force 10.1 meV/Å
```

The last point's cell, positions and forces are:

```
  volume of cell :      727.89
      direct lattice vectors                 reciprocal lattice vectors
     8.915542954  0.010069904 -0.004409373     0.112163752  0.000320176  0.000900636
    -0.025460240  8.919884014 -0.000240294    -0.000125565  0.112108780  0.002142620
    -0.072994739 -0.175011082  9.152864838     0.000054031  0.000003097  0.109255900

 POSITION                                       TOTAL-FORCE (eV/Angst)
 -----------------------------------------------------------------------------------
      2.86093      5.98417      2.97343         0.003123     -0.001799      0.002621
      5.81168      5.81311      1.34813         0.004126      0.004864     -0.001581
      2.78679      2.77306      1.68981         0.000840      0.002478     -0.009764
      5.89695      2.96419      3.10671         0.000988     -0.000321     -0.001281
      2.92013      5.79076      6.04151        -0.000988      0.000321      0.001281
      6.03030      5.98189      7.45840        -0.000840     -0.002478      0.009764
      3.00540      2.94183      7.80009        -0.004126     -0.004864      0.001581
      5.95616      2.77077      6.17479        -0.003123      0.001799     -0.002621
      6.43963      8.61741      0.13569         0.001287     -0.002244     -0.003600
      2.38614      8.53030      4.66240        -0.001265     -0.000368     -0.001749
      6.43095      0.22465      4.48582         0.001265      0.000368      0.001749
      2.37746      0.13754      9.01252        -0.001287      0.002244      0.003600
      8.59117      6.47622      0.10574        -0.001414      0.001254     -0.002675
      0.24380      6.38550      4.58456         0.001549      0.001015      0.000249
      8.57329      2.36944      4.56365        -0.001549     -0.001015     -0.000249
      0.22592      2.27872      9.04248         0.001414     -0.001254      0.002675
      4.50079      4.38171      6.87298        -0.003376      0.004864      0.004957
      4.31630      4.37323      2.27524         0.003376     -0.004864     -0.004957
      6.70270      2.09357      4.57645         0.001029     -0.001752     -0.002096
      2.16523      2.17566      0.00635         0.001173      0.000842     -0.000628
      6.65186      6.57928      9.14186        -0.001173     -0.000842      0.000628
      2.11438      6.66137      4.57176        -0.001029      0.001752      0.002096
      4.46126      8.77593      6.86026         0.001092     -0.000251      0.000302
      6.23736      6.22038      4.44174        -0.000767     -0.000632     -0.001513
      2.52689      6.13357      9.10089         0.001472     -0.001249     -0.002006
      6.29020      2.62137      0.04733        -0.001472      0.001249      0.002006
      2.57972      2.53456      4.70647         0.000767      0.000632      0.001513
      0.00862      4.37870      2.29016         0.002261     -0.000083     -0.000411
      8.78109      8.77507      6.85317        -0.000614      0.000109     -0.000152
      4.35583     -0.02099      2.28796        -0.001092      0.000251     -0.000302
      0.03600     -0.02013      2.29504         0.000614     -0.000109      0.000152
      8.80847      4.37624      6.85805        -0.002261      0.000083      0.000411
 -----------------------------------------------------------------------------------
    total drift:                               -0.000000      0.000000      0.000000
```

The levels, in eV, are:

```
on the mesh  k = 0.0000 0.0000 0.0000  highest filled 1.3572  lowest empty 4.8262
at an edge   k = 0.0000 0.0000 0.0000  highest filled 1.3571  lowest empty 4.8262
```

The gap is 4.8262 − 1.3572 = 3.4690 eV.

The stress that the unstrained cell keeps does work on any strain, which would favour one sign. So the strain energy is the energy less V₀ σ₀:ε, where ε is the whole strain of the relaxed cell. Together, the points are:

| misfit (%) | energy (meV/atom) | strain energy (meV/atom) | from the elastic tensor (meV/atom) | mean tension in the plane (GPa) | strain along the normal (%) | space group | gap (eV) |
| --- | --- | --- | --- | --- | --- | --- | --- |
| -2.0 | 2.27 | 2.29 | 2.23 | -0.864 | 2.31 | P-1 | 3.612 |
| 0.0 | 0.00 | 0.00 | 0.00 | 0.000 | 0.00 | P-1 | 3.541 |
| 2.0 | 2.14 | 2.11 | 2.23 | 0.729 | -2.13 | P-1 | 3.469 |

The elastic tensor gives this plane a biaxial modulus M of 39.9 GPa, an energy of M e² per volume, and a strain along the normal of -1.09 e. The strain energies depart from that as the response stops being linear.

A strain can split a band edge or change which band it is, so the gap's slope is given for each side, from the unstrained point and the nearest other. For each 1% by which the misfit rises it is -36 meV when squeezed and -36 meV when stretched.

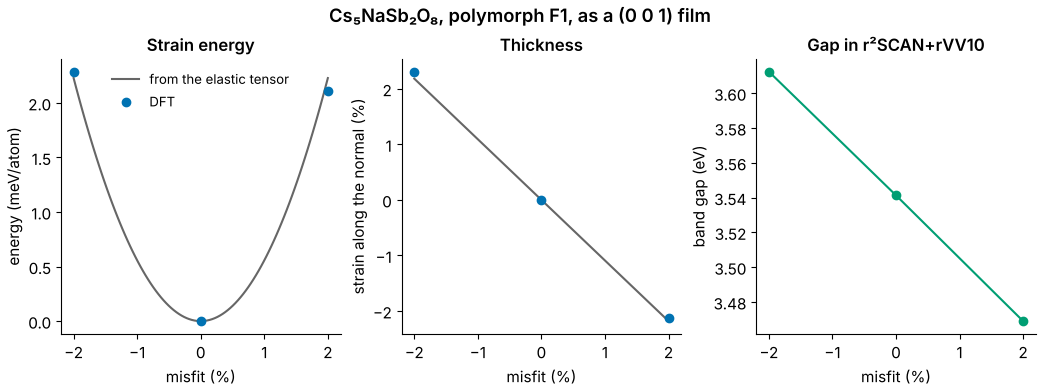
The strain energy of polymorph F1 when its (0 0 1) plane is stretched or squeezed equally in all directions (left), and its strain along the normal (middle) and its gap in DFT (right). The grey lines are what the elastic tensor predicts.

The gap's slope and its deformation potential come from the same points, yet the deformation potential has a far tighter error bar. That one is probably small by chance.

### How far to trust it

The error bars are those of the fits, and leave out the functional's error and the effect of temperature. These runs follow this polymorph alone, in its own cell and symmetry, so they would miss most transitions. These gaps are those of r²SCAN+rVV10, which are usually too small, so their changes mean more than their sizes.
